# The statistical mechanics of MnVFeCl8

The nominal charges in MnVFeCl8 are Mn +2, V +4, Fe +2 and Cl -1. This works out the orderings within each of its polymorphs, which polymorph is lowest at each temperature, and whether it would split into other compounds. These energies come from a learned interatomic potential, not from DFT, and are for static structures at zero pressure. Heights are in meV per atom above the lowest state that the search found. A structure is given by its space group, its conventional cell in Å and degrees, and one atom of each site, with its Wyckoff position and fractional coordinates. Wave vectors and meshes refer to the primitive cell that was calculated, which isn't always the one printed. An atom's neighbours are those within 1.2 times the distance of its nearest, with each distance scaled by the two atoms' covalent radii, and any within the sum of those radii.

## Exchanges

The energy in eV to exchange two atoms and relax, from the cheapest to the dearest exchange tried:
In S1, in a cell of 44 atoms: V with Mn, 0.37 to 0.54; V with Fe, 0.12 to 0.13; Mn with Fe, 0.18 to 0.38.
In S2, in a cell of 44 atoms: V with Mn, 0.34 to 0.54; V with Fe, 0.02 to 0.03; Mn with Fe, 0.49 to 0.50.
In S3, in a cell of 44 atoms: V with Mn, 0.35 to 0.55; V with Fe, 0.02 to 0.03; Mn with Fe, 0.51 to 0.65.

## Framework F1

Framework F1 was taken from state S1. In its cell of 44 atoms, V, Mn and Fe share sites, which gives 34650 arrangements. With the shared sites taken as alike it has space group Pmna, and 16 symmetry operations map the cell on itself. Symmetry leaves 2256 distinct ones, and all were relaxed.

At 300 K, kT = 0.02585 eV. For F1, the 10 largest terms g exp(−ΔE/kT), with ΔE in eV for the cell of 44 atoms above its lowest ordering, and g the number of arrangements that an ordering stands for:
2 × exp(−0.0000/0.02585) = 2
16 × exp(−0.1225/0.02585) = 0.1398
16 × exp(−0.1262/0.02585) = 0.1214
16 × exp(−0.1803/0.02585) = 0.01499
2 × exp(−0.1329/0.02585) = 0.0117
16 × exp(−0.2460/0.02585) = 0.001177
16 × exp(−0.2483/0.02585) = 0.001077
8 × exp(−0.2394/0.02585) = 0.0007595
8 × exp(−0.2402/0.02585) = 0.0007391
4 × exp(−0.2236/0.02585) = 0.000702
The other 2246 orderings add 0.004714.
Z = 2.297, so F = −kT ln Z = -0.0215 eV for the cell, or -0.49 meV/atom. The mean ΔE is 0.0170 eV, so S = ln Z + ⟨ΔE⟩/kT = 0.832 + 0.659 = 1.490 k for the cell, against ln 34650 = 10.453 k for a random arrangement.

At 900 K, kT = 0.07756 eV. For F1, the 10 largest terms g exp(−ΔE/kT), with ΔE in eV for the cell of 44 atoms above its lowest ordering, and g the number of arrangements that an ordering stands for:
16 × exp(−0.1225/0.07756) = 3.296
16 × exp(−0.1262/0.07756) = 3.144
2 × exp(−0.0000/0.07756) = 2
16 × exp(−0.1803/0.07756) = 1.566
16 × exp(−0.2460/0.07756) = 0.6704
16 × exp(−0.2483/0.07756) = 0.6509
16 × exp(−0.2832/0.07756) = 0.4153
16 × exp(−0.2832/0.07756) = 0.4151
16 × exp(−0.2878/0.07756) = 0.3913
16 × exp(−0.2902/0.07756) = 0.3795
The other 2246 orderings add 19.84.
Z = 32.77, so F = −kT ln Z = -0.2706 eV for the cell, or -6.15 meV/atom. The mean ΔE is 0.3075 eV, so S = ln Z + ⟨ΔE⟩/kT = 3.489 + 3.965 = 7.454 k for the cell, against ln 34650 = 10.453 k for a random arrangement.

The lowest ordering of F1:
P2221; a 7.072, b 7.194, c 9.839, α 90.0, β 90.0, γ 90.0
Mn 2a 0.772 0.000 0.500
V 2d 0.500 0.750 0.250
Fe 2b 0.228 0.500 0.000
Cl 4e 0.267 0.512 0.239
Cl 4e 0.735 0.974 0.249
Cl 4e 0.009 0.266 0.015
Cl 4e 0.511 0.739 0.496
Mn has 6 Cl at 2.47–2.63 Å; V has 6 Cl at 2.32–2.42 Å; Fe has 6 Cl at 2.29–2.53 Å.
Volume 22.75 Å³/atom. Energy 0.0 meV/atom.

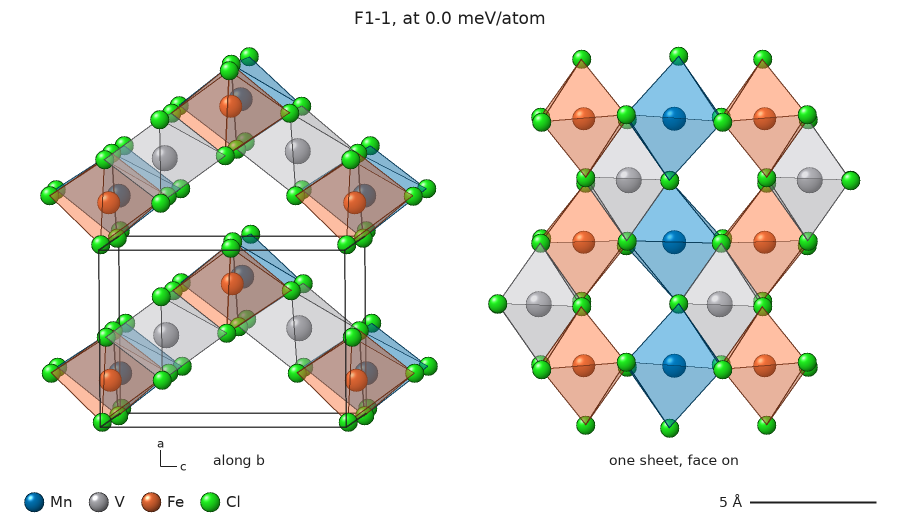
F1-1, at 0.0 meV/atom, seen along b (left) and as one sheet, face on (right), with its conventional cell outlined. Polyhedra are drawn round Mn, V and Fe.

The special quasirandom structure of F1, relaxed:
P1; a 10.066, b 10.070, c 12.114, α 114.2, β 113.7, γ 90.5
Mn 0.237 0.991 0.749
Mn 0.107 0.617 0.505
Mn 0.141 0.637 0.998
Mn 0.867 0.858 0.506
V 0.252 0.501 0.250
V 0.629 0.131 0.997
V 0.877 0.879 0.995
V 0.745 0.999 0.249
Fe 0.365 0.372 0.500
Fe 0.754 0.500 0.746
Fe 0.619 0.116 0.501
Fe 0.386 0.385 0.996
Cl 0.503 0.006 0.769
Cl 0.996 0.005 0.747
Cl 0.248 0.750 0.749
Cl 0.266 0.253 0.768
Cl 0.861 0.113 0.992
Cl 0.116 0.868 0.497
Cl 0.146 0.370 0.508
Cl 0.393 0.141 0.009
Cl 0.111 0.888 0.013
Cl 0.482 0.497 0.237
Cl 0.856 0.608 0.479
Cl 0.268 0.270 0.262
Cl 0.025 0.491 0.252
Cl 0.142 0.378 0.005
Cl 0.376 0.611 0.494
Cl 0.248 0.730 0.246
Cl 0.984 0.506 0.751
Cl 0.511 0.496 0.737
Cl 0.743 0.261 0.739
Cl 0.751 0.748 0.762
Cl 0.380 0.610 0.991
Cl 0.623 0.374 0.503
Cl 0.619 0.897 0.508
Cl 0.868 0.632 0.991
Cl 0.631 0.372 0.016
Cl 0.973 0.992 0.235
Cl 0.382 0.133 0.488
Cl 0.743 0.773 0.252
Cl 0.517 0.013 0.260
Cl 0.632 0.885 0.002
Cl 0.857 0.126 0.491
Cl 0.744 0.228 0.237
Mn has 6 Cl at 2.40–2.77 Å; V has 6 Cl at 2.27–2.50 Å; Fe has 6 Cl at 2.24–2.58 Å.
Volume 22.80 Å³/atom. Energy +17.7 meV/atom.

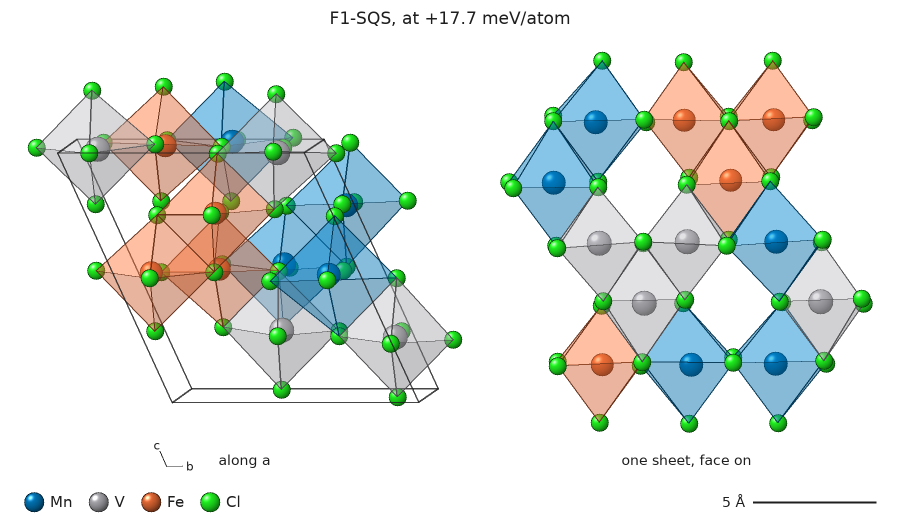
F1-SQS, at +17.7 meV/atom, seen along a (left) and as one sheet, face on (right), with its conventional cell outlined. Polyhedra are drawn round Mn, V and Fe.

## Framework F2

Framework F2 was taken from state S2. In its cell of 44 atoms, V, Mn and Fe share sites, which gives 34650 arrangements. With the shared sites taken as alike it has space group P-1, and 4 symmetry operations map the cell on itself. 914 distinct ones were relaxed. A lattice cluster expansion proposed most of them, by importance sampling, but every energy is the potential's own.

At 300 K, kT = 0.02585 eV. For F2, the 10 largest terms g exp(−ΔE/kT), with ΔE in eV for the cell of 44 atoms above its lowest ordering, and g the number of arrangements that an ordering stands for:
4 × exp(−0.0230/0.02585) = 1.642
4 × exp(−0.0256/0.02585) = 1.485
4 × exp(−0.0262/0.02585) = 1.453
1 × exp(−0.0000/0.02585) = 1
4 × exp(−0.0392/0.02585) = 0.8794
4 × exp(−0.0514/0.02585) = 0.547
4 × exp(−0.0532/0.02585) = 0.5101
4 × exp(−0.0542/0.02585) = 0.4914
4 × exp(−0.0546/0.02585) = 0.4831
4 × exp(−0.0595/0.02585) = 0.4006
The other 904 orderings add 2.416.
Z = 11.31, so F = −kT ln Z = -0.0627 eV for the cell, or -1.43 meV/atom. The mean ΔE is 0.0383 eV, so S = ln Z + ⟨ΔE⟩/kT = 2.426 + 1.480 = 3.905 k for the cell, against ln 34650 = 10.453 k for a random arrangement.

At 900 K, kT = 0.07756 eV. For F2, the 10 largest terms g exp(−ΔE/kT), with ΔE in eV for the cell of 44 atoms above its lowest ordering, and g the number of arrangements that an ordering stands for:
4 × exp(−0.0230/0.07756) = 2.973
4 × exp(−0.0256/0.07756) = 2.875
4 × exp(−0.0262/0.07756) = 2.854
4 × exp(−0.0392/0.07756) = 2.414
4 × exp(−0.0514/0.07756) = 2.061
4 × exp(−0.0532/0.07756) = 2.013
4 × exp(−0.0542/0.07756) = 1.988
4 × exp(−0.0546/0.07756) = 1.977
4 × exp(−0.0595/0.07756) = 1.858
4 × exp(−0.0605/0.07756) = 1.835
The other 904 orderings add 24.53.
Z = 47.38, so F = −kT ln Z = -0.2992 eV for the cell, or -6.80 meV/atom. The mean ΔE is 0.1425 eV, so S = ln Z + ⟨ΔE⟩/kT = 3.858 + 1.837 = 5.695 k for the cell, against ln 34650 = 10.453 k for a random arrangement.

The lowest ordering of F2:
P-1; a 6.192, b 7.087, c 12.170, α 90.2, β 99.9, γ 106.4
Mn 2i 0.247 0.426 0.069
V 2i 0.244 0.694 0.805
Fe 2i 0.745 0.053 0.439
Cl 2i 0.971 0.358 0.373
Cl 2i 0.529 0.008 0.256
Cl 2i 0.483 0.515 0.754
Cl 2i 0.512 0.230 0.506
Cl 2i 0.976 0.133 0.125
Cl 2i 0.007 0.122 0.611
Cl 2i 0.483 0.744 0.991
Cl 2i 0.010 0.391 0.870
Mn has 6 Cl at 2.44–2.60 Å; V has 6 Cl at 2.31–2.45 Å; Fe has 6 Cl at 2.36–2.44 Å.
Volume 22.91 Å³/atom. Energy 0.0 meV/atom.

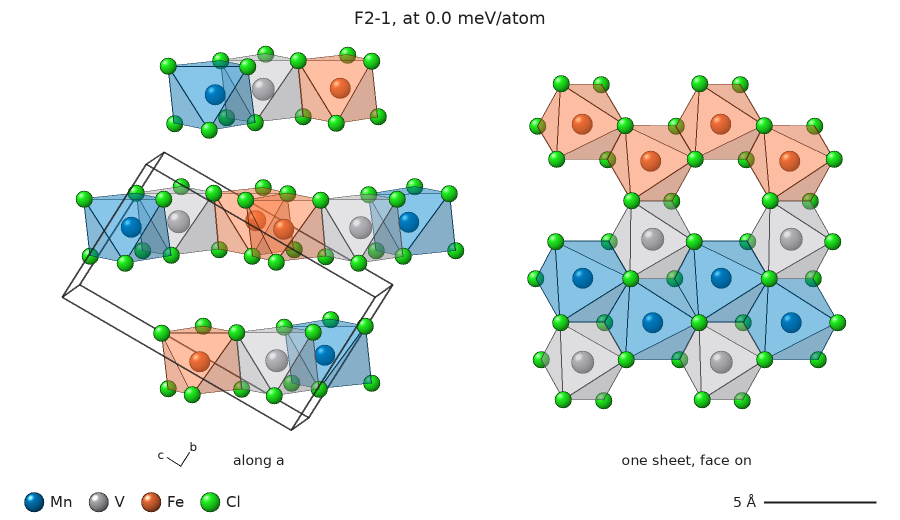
F2-1, at 0.0 meV/atom, seen along a (left) and as one sheet, face on (right), with its conventional cell outlined. Polyhedra are drawn round Mn, V and Fe.

The special quasirandom structure of F2, relaxed:
P1; a 7.889, b 10.649, c 12.835, α 106.6, β 97.4, γ 98.5
Mn 0.418 0.126 0.803
Mn 0.184 0.123 0.565
Mn 0.194 0.626 0.067
Mn 0.819 0.874 0.438
V 0.314 0.365 0.434
V 0.573 0.873 0.192
V 0.682 0.626 0.560
V 0.697 0.126 0.069
Fe 0.074 0.385 0.199
Fe 0.303 0.871 0.925
Fe 0.924 0.620 0.803
Fe 0.800 0.376 0.930
Cl 0.474 0.124 0.618
Cl 0.121 0.132 0.751
Cl 0.022 0.382 0.373
Cl 0.115 0.613 0.245
Cl 0.136 0.896 0.499
Cl 0.360 0.373 0.251
Cl 0.508 0.371 0.888
Cl 0.382 0.879 0.763
Cl 0.748 0.627 0.389
Cl 0.730 0.856 0.616
Cl 0.110 0.375 0.010
Cl 0.760 0.367 0.130
Cl 0.991 0.139 0.123
Cl 0.378 0.606 0.508
Cl 0.393 0.118 0.006
Cl 0.746 0.129 0.889
Cl 0.974 0.614 0.626
Cl 0.636 0.625 0.745
Cl 0.509 0.889 0.361
Cl 0.633 0.116 0.237
Cl 0.615 0.385 0.492
Cl 0.864 0.871 0.247
Cl 0.001 0.857 0.876
Cl 0.882 0.388 0.761
Cl 0.262 0.141 0.373
Cl 0.246 0.356 0.608
Cl 0.628 0.884 0.009
Cl 0.269 0.876 0.118
Cl 0.508 0.643 0.121
Cl 0.900 0.124 0.506
Cl 0.878 0.622 0.991
Cl 0.238 0.628 0.871
Mn has 6 Cl at 2.27–2.67 Å; V has 6 Cl at 2.25–2.47 Å; Fe has 6 Cl at 2.27–2.65 Å.
Volume 22.85 Å³/atom. Energy +32.5 meV/atom.

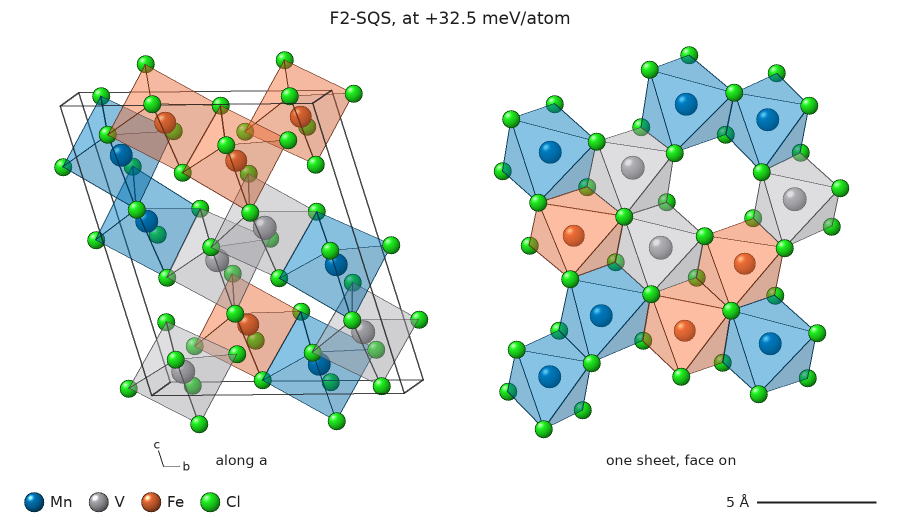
F2-SQS, at +32.5 meV/atom, seen along a (left) and as one sheet, face on (right), with its conventional cell outlined. Polyhedra are drawn round Mn, V and Fe.

## Framework F3

Framework F3 was taken from state S3. In its cell of 44 atoms, V, Mn and Fe share sites, which gives 34650 arrangements. With the shared sites taken as alike it has space group P-1, and 4 symmetry operations map the cell on itself. 957 distinct ones were relaxed. A lattice cluster expansion proposed most of them, by importance sampling, but every energy is the potential's own.

At 300 K, kT = 0.02585 eV. For F3, the 10 largest terms g exp(−ΔE/kT), with ΔE in eV for the cell of 44 atoms above its lowest ordering, and g the number of arrangements that an ordering stands for:
4 × exp(−0.0208/0.02585) = 1.791
4 × exp(−0.0213/0.02585) = 1.755
4 × exp(−0.0280/0.02585) = 1.353
4 × exp(−0.0331/0.02585) = 1.112
1 × exp(−0.0000/0.02585) = 1
4 × exp(−0.0473/0.02585) = 0.6408
4 × exp(−0.0489/0.02585) = 0.6037
4 × exp(−0.0503/0.02585) = 0.5708
4 × exp(−0.0545/0.02585) = 0.4864
2 × exp(−0.0378/0.02585) = 0.4627
The other 947 orderings add 2.976.
Z = 12.75, so F = −kT ln Z = -0.0658 eV for the cell, or -1.50 meV/atom. The mean ΔE is 0.0359 eV, so S = ln Z + ⟨ΔE⟩/kT = 2.546 + 1.390 = 3.935 k for the cell, against ln 34650 = 10.453 k for a random arrangement.

At 900 K, kT = 0.07756 eV. For F3, the 10 largest terms g exp(−ΔE/kT), with ΔE in eV for the cell of 44 atoms above its lowest ordering, and g the number of arrangements that an ordering stands for:
4 × exp(−0.0208/0.07756) = 3.06
4 × exp(−0.0213/0.07756) = 3.04
4 × exp(−0.0280/0.07756) = 2.787
4 × exp(−0.0331/0.07756) = 2.611
4 × exp(−0.0473/0.07756) = 2.172
4 × exp(−0.0489/0.07756) = 2.13
4 × exp(−0.0503/0.07756) = 2.09
4 × exp(−0.0545/0.07756) = 1.982
4 × exp(−0.0568/0.07756) = 1.924
4 × exp(−0.0574/0.07756) = 1.909
The other 947 orderings add 25.52.
Z = 49.22, so F = −kT ln Z = -0.3022 eV for the cell, or -6.87 meV/atom. The mean ΔE is 0.1388 eV, so S = ln Z + ⟨ΔE⟩/kT = 3.896 + 1.790 = 5.686 k for the cell, against ln 34650 = 10.453 k for a random arrangement.

The lowest ordering of F3:
P-1; a 6.190, b 6.743, c 13.920, α 90.9, β 102.8, γ 116.6
Mn 2i 0.822 0.071 0.071
V 2i 0.559 0.806 0.805
Fe 2i 0.696 0.448 0.440
Cl 2i 0.335 0.111 0.344
Cl 2i 0.219 0.396 0.155
Cl 2i 0.337 0.015 0.782
Cl 2i 0.927 0.240 0.476
Cl 2i 0.204 0.476 0.714
Cl 2i 0.536 0.347 0.582
Cl 2i 0.436 0.724 0.960
Cl 2i 0.927 0.141 0.900
Mn has 6 Cl at 2.43–2.60 Å; V has 6 Cl at 2.30–2.45 Å; Fe has 6 Cl at 2.36–2.44 Å.
Volume 22.82 Å³/atom. Energy +0.1 meV/atom.

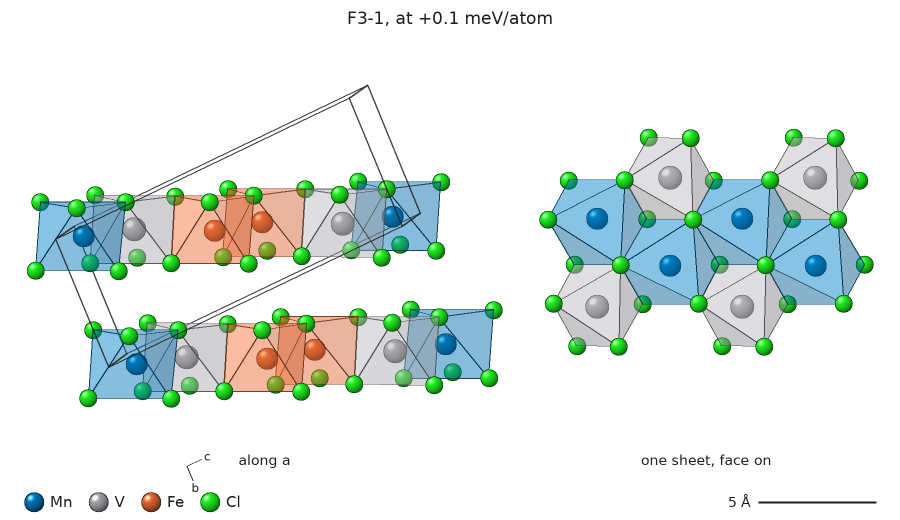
F3-1, at +0.1 meV/atom, seen along a (left) and as one sheet's manganese–vanadium strip, face on (right), with its conventional cell outlined. Polyhedra are drawn round Mn, V and Fe.

The special quasirandom structure of F3, relaxed:
P1; a 6.766, b 11.006, c 14.085, α 96.7, β 102.9, γ 96.4
Mn 0.667 0.882 0.798
Mn 0.562 0.122 0.443
Mn 0.051 0.127 0.930
Mn 0.937 0.378 0.559
V 0.561 0.624 0.933
V 0.432 0.872 0.559
V 0.946 0.876 0.069
V 0.069 0.620 0.434
Fe 0.326 0.136 0.202
Fe 0.446 0.372 0.068
Fe 0.830 0.621 0.198
Fe 0.171 0.370 0.802
Cl 0.776 0.882 0.647
Cl 0.697 0.101 0.852
Cl 0.283 0.904 0.151
Cl 0.826 0.843 0.207
Cl 0.413 0.651 0.521
Cl 0.657 0.137 0.277
Cl 0.316 0.849 0.705
Cl 0.187 0.162 0.786
Cl 0.548 0.896 0.415
Cl 0.432 0.085 0.588
Cl 0.415 0.147 0.040
Cl 0.474 0.605 0.091
Cl 0.203 0.115 0.336
Cl 0.601 0.356 0.481
Cl 0.590 0.847 0.974
Cl 0.540 0.404 0.905
Cl 0.276 0.399 0.659
Cl 0.221 0.599 0.856
Cl 0.800 0.409 0.149
Cl 0.320 0.347 0.211
Cl 0.934 0.171 0.531
Cl 0.167 0.642 0.279
Cl 0.841 0.369 0.729
Cl 0.681 0.648 0.798
Cl 0.068 0.411 0.406
Cl 0.949 0.590 0.579
Cl 0.918 0.651 0.034
Cl 0.958 0.096 0.099
Cl 0.723 0.612 0.341
Cl 0.082 0.838 0.468
Cl 0.094 0.361 0.966
Cl 0.041 0.893 0.917
Mn has 6 Cl at 2.26–2.70 Å; V has 6 Cl at 2.25–2.49 Å; Fe has 6 Cl at 2.23–2.57 Å.
Volume 22.85 Å³/atom. Energy +30.7 meV/atom.

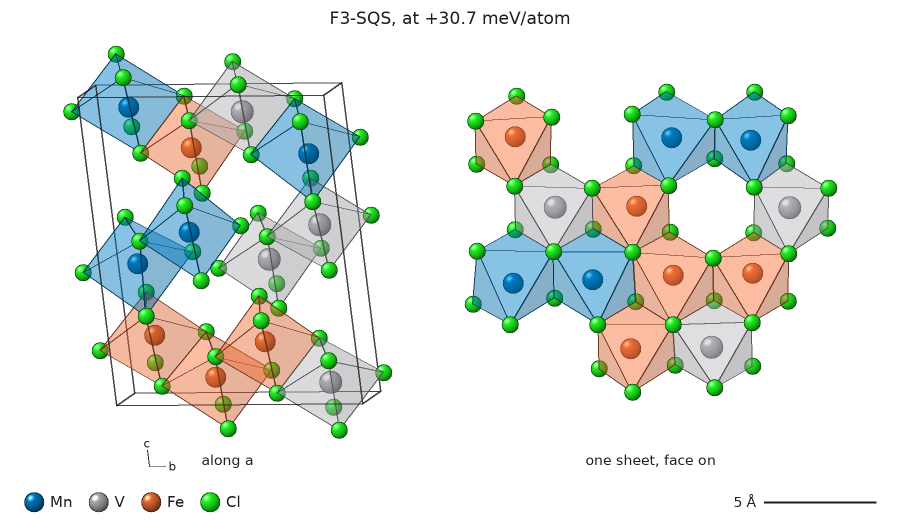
F3-SQS, at +30.7 meV/atom, seen along a (left) and as one sheet, face on (right), with its conventional cell outlined. Polyhedra are drawn round Mn, V and Fe.

## Competing phases

135 phases of these elements were relaxed in the same potential. They are known or predicted structures, some with an element swapped. The lowest mixture of them with the composition MnVFeCl8, by shares of the atoms, with formation energies in eV per atom:
0.3636 of VCl3 (R-3), -1.4073
0.2727 of MnCl2 (R-3m), -1.5987
0.3636 of FeCl3 (R-3), -0.9605
The mixture's formation energy is -1.2970 and that of the lowest state of MnVFeCl8 is -1.2869 eV per atom, so the crystal lies 10.1 meV/atom above the mixture at 0 K, without zero-point energy. At 0 K in this potential, MnVFeCl8 is unstable against decomposition into VCl3, MnCl2 and FeCl3. A competing phase that the list lacks would raise that height.

Other phases, with the space group that each started in, its formation energy in eV per atom and its height in meV per atom above that mixture's plane, which isn't unique, as the mixture has fewer phases than elements:
FeCl2 (R-3m) -1.110, 0
VCl3 (C2/m) -1.407, 0
FeCl2 (P-3m1) -1.110, +1
FeCl3 (P3112) -0.960, +1
VCl3 (P3212) -1.406, +1
MnCl2 (P-3m1) -1.598, +1
Mn3FeCl8 (R-3m) -1.475, +1
MnCl2 (Fd-3m) -1.597, +2
Mn5VCl12 (C2/m) -1.579, +38
Fe3Cl8 (C2/m) -0.962, +39
MnFe2Cl8 (C2/m) -1.090, +44
Mn3VCl8 (R-3m) -1.574, +52
FeCl3 (P-1) -0.908, +52
Mn2VCl6 (C2/m) -1.566, +69
V3Cl8 (P-3m1) -1.417, +72
MnVCl6 (P1) -1.283, +84
FeCl3 (P1) -0.876, +84
MnFeCl4 (P-42c) -1.258, +96
MnFe2Cl6 (Ibam) -1.167, +106
VCl4 (P2/m) -1.116, +112
VCl4 (P-1) -1.114, +114
FeCl2 (Ibam) -0.995, +115
MnV2Cl6 (C2/m) -1.531, +139
VCl4 (P2/c) -1.080, +148
VFeCl8 (Pbcm) -0.898, +151
VCl4 (P2/c) -1.065, +163
MnCl3 (R-3) -1.158, +168
MnCl3 (C2/m) -1.158, +169
MnCl3 (P312) -1.157, +170
MnV5Cl12 (C2/m) -1.510, +178
MnCl3 (P3212) -1.120, +207
VCl5 (P-1) -0.900, +209
VCl2 (P-3m1) -1.497, +209
VCl2 (R-3m) -1.496, +210
VCl5 (P21/c) -0.898, +210
VCl5 (C2/m) -0.897, +211
VCl5 (P63/mmc) -0.875, +234
MnCl4 (Pbca) -0.839, +325
FeCl4 (Cmmm) -0.526, +344
Fe2Cl13 (P-1) -0.376, +374
MnCl4 (Cmmm) -0.776, +388
MnCl4 (P-1) -0.685, +479
MnCl4 (P2/c) -0.663, +500
Cl2 (Cmce) 0.000, +511
FeCl8 (Immm) -0.179, +532
Cl2 (P42/ncm) 0.080, +591
Fe (Im-3m) 0.000, +2309
Fe (I4/mmm) 0.000, +2309
Fe (Fmmm) 0.000, +2309
MnFe15 (Pm-3m) 0.020, +2421
Fe (Fm-3m) 0.152, +2462
VFe8 (I4/mmm) -0.043, +2465
MnVFe14 (Cmmm) -0.005, +2507
MnFe7 (I4/mmm) 0.041, +2533
MnFe7 (Im-3m) 0.045, +2537
VFe5 (P4/mmm) -0.047, +2560
VFe4 (P42/m) -0.068, +2599
VFe4 (Fmmm) -0.013, +2654
VFe3 (Fm-3m) -0.081, +2675
VFe3 (Cmmm) -0.017, +2739
V2Fe5 (I4/mmm) -0.048, +2772
VFe3 (I4/mmm) 0.030, +2786
VFe2 (I4/mmm) -0.075, +2830
V3Fe5 (Cmmm) -0.061, +2919
VFe2 (Fd-3m) 0.025, +2930
V2Fe3 (I4/mmm) -0.061, +2963
V3Fe4 (R-3) -0.056, +3019
MnVFe2 (Fm-3m) -0.026, +3096
VFe (Pm-3m) -0.055, +3148
VFe (Cmmm) -0.038, +3165
VFe (R-3m) -0.034, +3169
V7Fe6 (R-3m) -0.041, +3231
MnV5Fe4 (P4/mmm) -0.091, +3258
MnV4Fe3 (P4/mmm) -0.100, +3286
V3Fe2 (P2/m) -0.066, +3316
MnV3Fe2 (P4/mmm) -0.115, +3332
V5Fe3 (P4/mmm) -0.075, +3352
V2Fe (P-3m1) -0.099, +3402
Mn7Fe3 (P21) 0.071, +3406
MnV2Fe (Fm-3m) -0.135, +3434
V5Fe2 (C2/m) -0.092, +3493
Mn2V3Fe (P4/mmm) -0.179, +3512
V3Fe (Pm-3n) -0.100, +3550
V3Fe (P4/mmm) -0.092, +3558
Mn3V4Fe (Pmmm) -0.193, +3560
V3Fe (Fm-3m) -0.081, +3568
Mn4V5Fe (P4/mmm) -0.203, +3586
Mn5Fe (Cmmm) 0.065, +3595
MnV4Fe (C2/m) -0.148, +3597
Mn5V6Fe (Immm) -0.209, +3604
V13Fe3 (Amm2) -0.072, +3689
V4Fe (C2/m) -0.046, +3693
MnV (Pm-3m) -0.237, +3698
V13Fe3 (Amm2) -0.060, +3701
V5Fe (Cmmm) -0.076, +3722
MnV6Fe (P4/mmm) -0.098, +3735
Mn2V8Fe (C2/m) -0.136, +3740
Mn5V3 (Cmmm) -0.145, +3750
MnV6Fe (Pm-3) -0.082, +3751
Mn2V3 (P4/mmm) -0.196, +3771
Mn3V5 (P4/mmm) -0.204, +3772
Mn (I-43m) 0.000, +3774
V13Fe2 (P-1) -0.060, +3798
MnV2 (I4/mmm) -0.187, +3802
Mn (P4132) 0.033, +3807
Mn3V (Fm-3m) -0.047, +3808
Mn2V (I4/mmm) -0.073, +3809
V7Fe (I4/mmm) -0.054, +3819
Mn (Fm-3m) 0.045, +3819
V8Fe (I4/mmm) -0.051, +3847
Mn2V (P63/mmc) -0.031, +3851
MnV3 (Immm) -0.132, +3883
V10Fe (C2/m) -0.041, +3893
MnV3 (Fm-3m) -0.106, +3910
V11Fe (Immm) -0.035, +3913
Mn2V9 (C2/m) -0.093, +3945
V14Fe (P-1) -0.029, +3949
MnV3 (Pm-3n) -0.063, +3953
Mn3V13 (Amm2) -0.080, +3956
MnV5 (C2/m) -0.084, +3959
V17Fe (Cmmm) -0.023, +3974
Mn3V (P63/mmc) 0.127, +3982
V19Fe (P2/m) -0.021, +3986
Mn2V13 (P-1) -0.064, +3989
MnV8 (I4/mmm) -0.053, +4008
MnV10 (C2/m) -0.042, +4026
MnV14 (P-1) -0.030, +4045
MnV15 (Cmmm) -0.026, +4050
V (Im-3m) 0.000, +4096
V (Fm-3m) 0.234, +4331
V (P63/mmc) 0.262, +4359

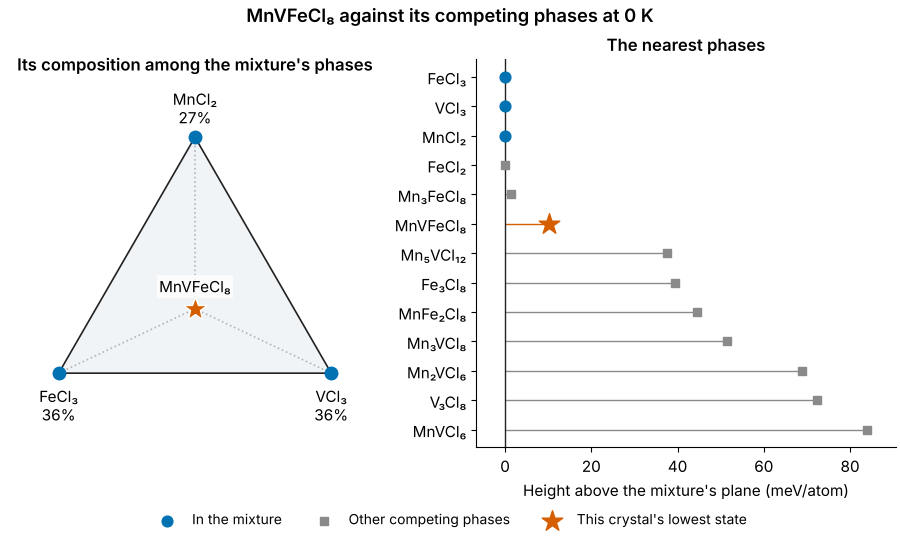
At 0 K the lowest state of MnVFeCl8 lies 10.1 meV/atom above the lowest mixture of the competing phases that were tried, which by shares of the atoms is 36% FeCl3, 36% VCl3 and 27% MnCl2. On the right, the lowest form of each nearby phase is set against a plane through the mixture's energies. With fewer phases than elements that plane isn't unique, so the other phases' heights depend on its choice.

## The polymorphs against temperature

A polymorph is one ordered structure, or one framework with all its orderings, and states of nearly the same structure count as one. Its free energy is its static energy, with the free energy of its own orderings if it has any, plus harmonic vibrations, which for a framework are interpolated between those of up to three orderings. The symmetry copies of a framework's lowest ordering don't count as entropy in it. Polymorphs don't mix: at each temperature the crystal takes the one of lowest free energy. The harmonic estimate flatters floppy frameworks, above all when hot, and knows nothing of melting. Orderings are worked out for only a few frameworks at most, so any other polymorph has no entropy of mixing, and its free energy is an upper bound.

The polymorphs in order of free energy at 300 K, with the space group (at a tolerance of its own, so it can differ from the other tables') and the volume in Å³/atom of the lowest state, and the energy in meV per atom above the products: static, and then the free energy at 100, 300, 600 and 900 K:
F2, P-1, 22.91: +10.1; +10.9, +10.2, +21.2, +75.2 (orderings of one framework)
F3, P-1, 22.82: +10.2; +10.9, +10.2, +21.3, +75.5 (orderings of one framework)
S32, P1, 22.80: +11.2; +11.8, +12.4, +26.2, +83.2
S30, P1, 22.82: +11.2; +11.8, +12.5, +26.4, +83.5
F1, P2221, 22.75: +10.1; +11.4, +12.6, +24.9, +77.6 (orderings of one framework)
S81, P2/c, 22.91: +12.5; +13.0, +13.0, +25.9, +82.0 (its lowest state is S79)
S78, P2/c, 22.91: +12.5; +13.0, +13.0, +26.0, +82.2
S88, P1, 22.89: +12.7; +13.2, +13.1, +25.9, +82.1
S82, P1, 22.89: +12.5; +13.1, +13.1, +26.2, +82.6
S101, P2/c, 22.93: +12.8; +13.3, +13.2, +26.1, +82.2
S80, Pc, 22.86: +12.5; +13.1, +13.2, +26.4, +82.9
S84, P-1, 22.88: +12.6; +13.2, +13.2, +26.4, +82.8
S86, P2, 22.90: +12.6; +13.2, +13.2, +26.3, +82.7
S110, P-1, 22.95: +12.9; +13.4, +13.2, +26.1, +82.2
S83, P2/c, 22.87: +12.5; +13.2, +13.3, +26.4, +82.9
S122, P-1, 22.90: +12.9; +13.5, +13.4, +26.4, +82.7
S71, C2/m, 22.91: +12.0; +13.2, +14.3, +28.9, +86.9
S384, Pnc2, 22.44: +17.0; +17.5, +17.5, +30.4, +86.6 (vibrations borrowed from the most alike state)
S494, P1, 22.91: +19.3; +19.8, +19.9, +33.0, +89.4

Would MnVFeCl8 split into other compounds? At each temperature in K, its lowest polymorph, that polymorph's free energy in meV per atom above the products', so that it splits where this is positive, and the reaction:
0 (static): S1, +10.1; MnVFeCl8 → VCl3 + MnCl2 + FeCl3
100: F2, +10.9; MnVFeCl8 → VCl3 + MnCl2 + FeCl3
200: F2, +10.6; MnVFeCl8 → VCl3 + MnCl2 + FeCl3
300: F2, +10.2; MnVFeCl8 → VCl3 + MnCl2 + FeCl3
450: F2, +9.5; MnVFeCl8 → VCl3 + MnCl2 + FeCl3
600: F2, +21.2; MnVFeCl8 → MnCl2 + FeCl2 + VCl4 (gas)
750: F2, +48.6; MnVFeCl8 → MnCl2 + FeCl2 + VCl4 (gas)
900: F2, +75.2; MnVFeCl8 → MnCl2 + FeCl2 + VCl4 (gas)

In this potential, at 100, 200, 300 and 450 K MnVFeCl8 is unstable, and would split into FeCl3, MnCl2 and VCl3; at 600, 750 and 900 K it is unstable, and would split into FeCl2, MnCl2 and VCl4 gas. The products are the lowest mixture of the competing phases at each temperature, as ordered harmonic solids or ideal gases at 1 bar. There are no liquids, so a temperature at which a gas appears is rough. They form no solid solutions, which flatters a hot crystal. Nothing here says how fast it would split.

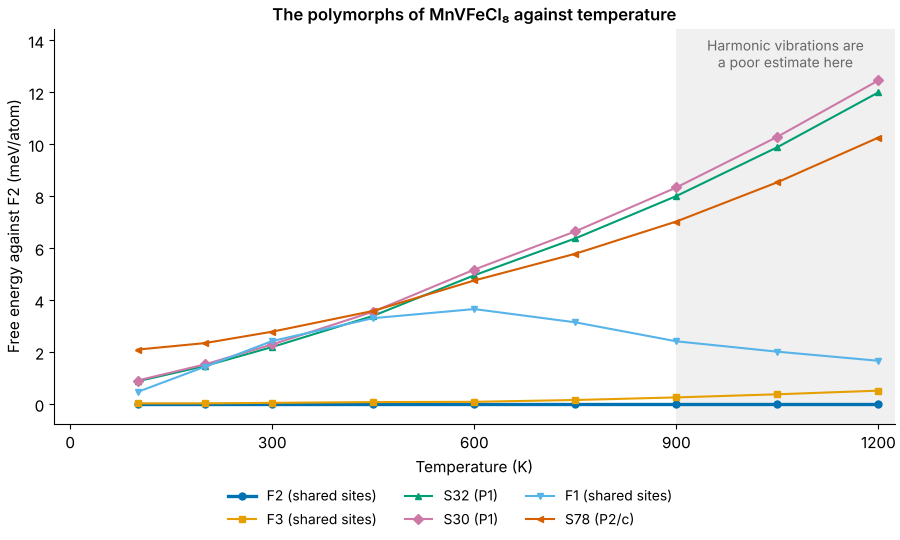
The free energies of the 6 polymorphs that come nearest to the lowest at some temperature up to 900 K, each with harmonic vibrations and any orderings of its own. The lowest is F2 from 100 to 900 K. The next is F3 at 300 K, 0.1 meV/atom higher, and F3 at 900 K, 0.3 meV/atom higher.

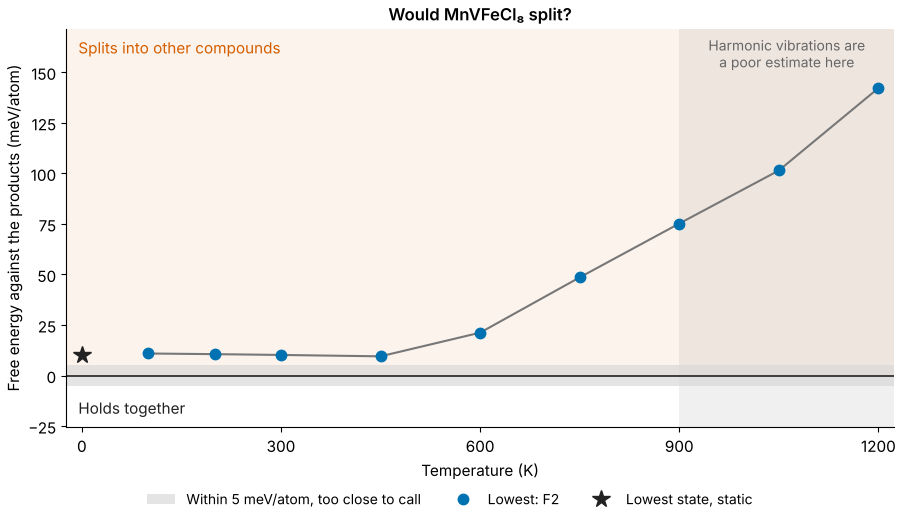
The free energy of the lowest polymorph against the lowest products at each temperature, in the learned potential with harmonic vibrations on both sides. It lies at +10.2 meV/atom at 300 K and +75.2 at 900 K. The products are FeCl3, MnCl2 and VCl3 at 300 K, and FeCl2, MnCl2 and VCl4 gas at 900 K. By 1200 K they are MnCl2, Fe2Cl4 gas and VCl4 gas. They form no solid solutions, and nothing is allowed to melt.
